# Polymorphs under pressure: K2Ti3Al4SN8, polymorph F3

DFT here is VASP in r²SCAN+rVV10.

The nominal charges in K2Ti3Al4SN8 are K +1, Ti +4, Al +3, S -2 and N -3.

## The polymorphs of K2Ti3Al4SN8 under pressure

Pressure favours the denser polymorph, since its free energy rises at a rate equal to its volume. All are counted from F3, which has the lowest free energy at 300 K among those calculated in DFT, though it need not have the lowest static energy. To first order, one that lies ΔF above it and differs in volume by ΔV overtakes it at P = −ΔF/ΔV, where one GPa times one Å³ is 6.2415 meV. The static energy ΔE gives a second estimate, without vibrations or the orderings' entropy.

No new runs are needed for this. A static energy is that of the polymorph's lowest state, as it was relaxed for the ranking in r²SCAN+rVV10, with no spin–orbit coupling, and a volume is the mean over its states by their shares at 300 K. The free energies are those of the polymorphs' ranking, which adds the learned potential's harmonic vibrations and the orderings' entropy to DFT's energies. A relaxation settles a volume only roughly, so a ΔV within a chosen 0.5%, here 0.069 Å³/atom, is taken to leave the crossing unresolved.

| polymorph | volume (Å³/atom) | ΔV (Å³/atom) | ΔF at 300 K (meV/atom) | static ΔE (meV/atom) | crossing at 300 K (GPa) | static crossing (GPa) |
| --- | --- | --- | --- | --- | --- | --- |
| F3 | 13.757 | 0.000 | 0.00 | 0.00 | — | — |
| F2 | 13.699 | -0.058 | +0.41 | +0.01 | unresolved | unresolved |
| S37 | 13.896 | +0.139 | +19.40 | +19.92 | none | none |
| S251 | 13.834 | +0.077 | +34.27 | +40.13 | none | none |

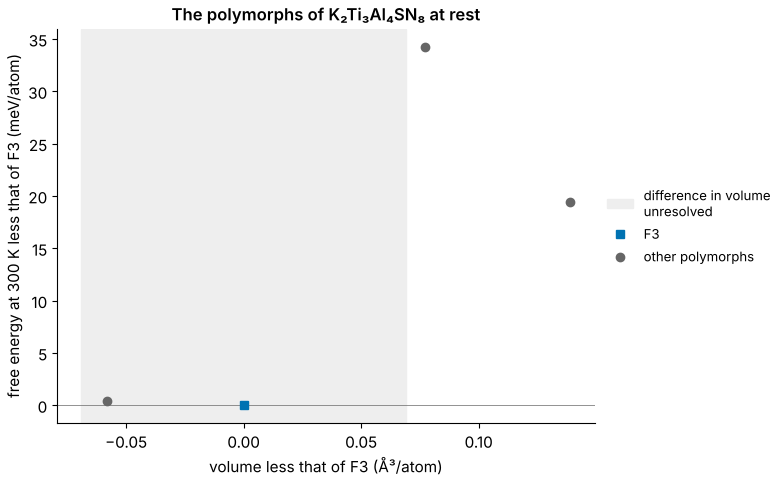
Each polymorph's free energy at 300 K against its static volume, both counted from those of F3. Pressure favours the points to the left.

First order neglects that two polymorphs may compress differently, so it holds only at a pressure that is small beside the bulk modulus. That of F3's main ordering is 98.0 GPa, and the order is followed to a fifth of it, 19.6 GPa. No polymorph that is more than 0.5% denser overtakes F3 at 300 K up to 19.6 GPa. Allowing for a volume that is up to 0.069 Å³/atom smaller than calculated, F2 might overtake F3 below 19.6 GPa.

### How far to trust it

The thermal terms are the learned potential's and harmonic, which is poor for a polymorph with soft modes, and nothing here measures their error. The volumes are static ones at rest, so thermal expansion is left out. Only polymorphs that were calculated in DFT are compared, so a denser one that is high at rest would be missed, and so would decomposition into other compounds.
